# The defects' optical transitions: LuTa3SeBr22, polymorph S2

The nominal charges in LuTa3SeBr22 are Lu +3, Ta +5, Se +4 and Br -1.

Light moves an electron faster than the atoms can follow. So a defect absorbs at its level's distance from a band plus the energy by which its new charge then relaxes, and emits at that distance less the relaxation of its old one. Each of those relaxation energies needs one charge calculated with the atoms where the other charge had left them.

The supercell of 81 atoms, the settings of VASP's r²SCAN+rVV10, the formation energy and the crystal's chemical potentials are those of the native point defects. There the perfect cell's energy was −1535.4937 eV, and HSE06's band edges gave E_v = −0.803 eV and a gap of 2.69 eV.

In such a cell the atoms screen the old charge q′, and only the electrons screen the new one, q. A unit charge's images cost 0.2961 eV with the electronic permittivity (as DFT gave it for the dielectric response, with principal values of 4.22, 4.45 and 4.71) and 0.1910 eV with the static one, so the relaxed atoms hold a charge p = −q′(1 − 0.1910/0.2961). After Gake, Kumagai, Freysoldt and Oba, the correction is then the old charge's own, less 0.2961(q′ + p)², plus 0.2961(q + p)², less (q + p)C + (q − q′)C′. C is the constant by which the sudden change of potential at the far atoms differs from a point charge's, and C′ is the old charge's such constant, from its table. That point charge is put on the atom with the largest share of the orbital, if that is over a quarter, and otherwise on the defect. A transition's error bar has those two constants' scatter and the two states' change with k. Levels in the gap were taken with common defects first. The list needn't be complete, and some of its defects may be rare.

## The Se-on-Lu antisite (+1/0)

Among the native defects, the two relaxed states gave these values.

| State | E_defect − E_perfect (eV) | Far atoms' constant (V) | E_corr (eV) | E_f against the pure elements, at E_F = 0 (eV) |
|---|---|---|---|---|
| Se-on-Lu antisite at +1 | 30.589 | −0.001 | 0.192 | 6.84 |
| Se-on-Lu antisite at 0 | 31.234 | 0.000 | 0.000 | 8.10 |

At charge +1, with the atoms of charge 0, VASP ended with these iterations and levels, in eV.

```
       N       E                     dE             d eps       ncg     rms          rms(c)
...
DAV:   2    -0.150416725812E+04    0.39728E+00   -0.28661E+00   832   0.347E+00    0.288E+00
DAV:   3    -0.150420906012E+04   -0.41802E-01   -0.33375E-01   888   0.108E+00    0.216E+00
DAV:   4    -0.150421233124E+04   -0.32711E-02   -0.62050E-02   888   0.439E-01    0.110E+00
DAV:   5    -0.150421358308E+04   -0.12518E-02   -0.16900E-02   920   0.337E-01    0.189E-01
DAV:   6    -0.150421342859E+04    0.15449E-03   -0.32863E-03   832   0.132E-01    0.130E-01
DAV:   7    -0.150421348009E+04   -0.51503E-04   -0.70210E-04   600   0.516E-02
   1 F= -.15042135E+04 E0= -.15042135E+04  d E =-.390110E-07

  free  energy   TOTEN  =     -1504.21348009 eV
  energy  without entropy=    -1504.21348005  energy(sigma->0) =    -1504.21348007

 k-point     1 :       0.1880   -0.1880    0.5000
  band No.  band energies     occupation
    312      -0.4228      2.00000
    313      -0.4151      2.00000
    314      -0.3941      2.00000
    315      -0.3855      2.00000
    316      -0.3163      2.00000
    317      -0.2907      2.00000
    318      -0.1450      0.00000
    319       1.6265      0.00000
    320       1.6651      0.00000
    321       1.7528      0.00000
    322       1.8915      0.00000
    323       1.9324      0.00000
```

This single point took 4 min of wall time on 16 CPU cores. Its potentials at the atoms were these, and are compared with those of the old charge's relaxed cell. Its atoms are Se 1 to 4, Br 5 to 70, Lu 71 to 72 and Ta 73 to 81.

```
       1 -65.0807       2 -64.9281       3 -65.1826       4 -65.1213       5 -69.4665
       6 -69.9568       7 -68.9330       8 -69.3696       9 -68.9659      10 -69.3522
      11 -69.7828      12 -70.2654      13 -69.4370      14 -69.1049      15 -68.9661
      16 -69.0975      17 -69.4452      18 -69.0735      19 -69.8351      20 -70.0164
      21 -69.4759      22 -70.1180      23 -68.9775      24 -69.4022      25 -69.7466
      26 -69.5577      27 -69.5162      28 -69.0354      29 -68.9172      30 -69.3735
      31 -68.9343      32 -69.2515      33 -69.6345      34 -69.6946      35 -69.4255
      36 -69.0364      37 -68.9981      38 -68.9527      39 -69.4217      40 -69.0012
      41 -69.7205      42 -69.4950      43 -69.4856      44 -69.2860      45 -68.9588
      46 -69.3921      47 -69.6916      48 -69.4324      49 -69.4941      50 -69.0622
      51 -68.9263      52 -69.3591      53 -68.9333      54 -70.4624      55 -70.1667
      56 -69.4121      57 -69.4509      58 -69.2791      59 -68.9992      60 -70.0825
      61 -69.4528      62 -69.2511      63 -69.8277      64 -69.4331      65 -69.4966
      66 -69.2776      67 -68.9261      68 -69.3707      69 -70.4235      70 -69.4997
      71 -42.4790      72 -42.4188      73 -49.4209      74 -49.4530      75 -49.5492
      76 -49.4169      77 -49.4742      78 -49.5326      79 -49.4332      80 -49.4693
      81 -49.6934
```

Here p = 0.000, and C = 0.059 V with a scatter of 0.078 V, so the correction is 0.000 − 0.2961 × (0.000)² + 0.2961 × (1.000)² − (1.000)(0.059) − (+1)(0.000) = +0.237 eV. Charge +1 then relaxes by (−1504.2135 + (0.237)) − (−1504.9045 + (0.192)) = 0.74 eV.

At charge 0, with the atoms of charge +1, VASP ended with these iterations and levels, in eV.

```
       N       E                     dE             d eps       ncg     rms          rms(c)
...
DAV:  12    -0.150336727804E+04   -0.15508E-01   -0.12199E-01  1840   0.639E-01    0.623E-01
DAV:  13    -0.150337077417E+04   -0.34961E-02   -0.28322E-02  1784   0.281E-01    0.448E-01
DAV:  14    -0.150337125857E+04   -0.48440E-03   -0.17157E-02  1832   0.180E-01    0.310E-01
DAV:  15    -0.150337144923E+04   -0.19066E-03   -0.87050E-03  1720   0.141E-01    0.145E-01
DAV:  16    -0.150337158734E+04   -0.13811E-03   -0.22049E-03  1312   0.939E-02    0.776E-02
DAV:  17    -0.150337162142E+04   -0.34074E-04   -0.11680E-03   864   0.441E-02
   1 F= -.15033716E+04 E0= -.15033691E+04  d E =-.500802E-02  mag=     1.0000

  free  energy   TOTEN  =     -1503.37162142 eV
  energy  without entropy=    -1503.36661339  energy(sigma->0) =    -1503.36911740

 spin component 1
 k-point     1 :       0.1880   -0.1880    0.5000
  band No.  band energies     occupation
    313      -0.4984      1.00000
    314      -0.4860      1.00000
    315      -0.4758      1.00000
    316      -0.4725      1.00000
    317      -0.4602      1.00000
    318       1.6711      0.89878
    319       1.7072      0.10122
    320       1.7954      0.00000
    321       1.8690      0.00000
    322       1.9489      0.00000
    323       1.9574      0.00000
    324       1.9768      0.00000
 spin component 2
 k-point     1 :       0.1880   -0.1880    0.5000
  band No.  band energies     occupation
    312      -0.5266      1.00000
    313      -0.4924      1.00000
    314      -0.4826      1.00000
    315      -0.4733      1.00000
    316      -0.4688      1.00000
    317      -0.4589      1.00000
    318       1.8850      0.00000
    319       1.9171      0.00000
    320       1.9306      0.00000
    321       1.9658      0.00000
    322       1.9793      0.00000
    323       1.9935      0.00000
```

This single point took 7 min of wall time on 16 CPU cores. Its potentials at the atoms were these, and are compared with those of the old charge's relaxed cell. Its atoms are Se 1 to 4, Br 5 to 70, Lu 71 to 72 and Ta 73 to 81.

```
       1 -64.4847       2 -64.7197       3 -64.5730       4 -64.5907       5 -69.5244
       6 -69.2337       7 -69.1211       8 -69.5635       9 -69.1543      10 -69.2721
      11 -69.5670      12 -69.6993      13 -69.6526      14 -69.1410      15 -69.1249
      16 -68.8076      17 -69.6168      18 -69.1388      19 -69.6574      20 -69.5896
      21 -69.5785      22 -69.6965      23 -69.0484      24 -69.6113      25 -69.5675
      26 -69.5942      27 -69.5352      28 -68.8567      29 -69.1344      30 -69.5743
      31 -69.1635      32 -69.2522      33 -69.6268      34 -69.5070      35 -69.6536
      36 -69.0999      37 -69.1609      38 -68.8168      39 -69.6393      40 -69.1199
      41 -69.5877      42 -69.6510      43 -69.5767      44 -69.2975      45 -69.0457
      46 -69.5949      47 -69.4843      48 -69.6606      49 -69.5113      50 -68.8486
      51 -69.1284      52 -69.5835      53 -69.1717      54 -69.6935      55 -69.7978
      56 -69.5304      57 -69.6508      58 -69.1072      59 -69.1259      60 -69.4041
      61 -69.6069      62 -69.1076      63 -69.5704      64 -69.6196      65 -69.5638
      66 -69.2996      67 -69.0493      68 -69.5878      69 -69.6066      70 -69.6414
      71 -42.3540      72 -42.3521      73 -49.6363      74 -49.5748      75 -49.6267
      76 -49.6406      77 -49.5982      78 -49.6125      79 -49.6310      80 -49.5717
      81 -49.4083
```

Here p = −0.355, and C = −0.049 V with a scatter of 0.099 V, so the correction is 0.192 − 0.2961 × (0.645)² + 0.2961 × (−0.355)² − (−0.355)(−0.049) − (−1)(−0.001) = +0.088 eV. Charge 0 then relaxes by (−1503.3691 + (0.088)) − (−1504.2598 + (0.000)) = 0.98 eV. At these atoms the electron is spread widely enough to count as a band's, so the defect's own relaxation energy may be larger than this.

The level is the difference of the two formation energies, 8.10 − (6.84) = 1.26 eV above the valence band. A carrier spread out at the other charge's atoms, so the marked energies may be only bounds, with no band shape.

| The carrier comes from or goes to the | Zero-phonon line (eV) | Absorption (eV) | Emission (eV) | Width at 300 K (eV) |
|---|---|---|---|---|
| conduction band | 2.69 − 1.26 = 1.43 | 1.43 + 0.74 = 2.17 ± 0.08 | 1.43 − 0.98 = 0.45 ± 0.12 or less |  |
| valence band | 1.26 | 1.26 + 0.98 = 2.23 ± 0.12 or more | 1.26 − 0.74 = 0.52 ± 0.08 |  |

## The Se-on-Lu antisite (0/−1)

Among the native defects, the two relaxed states gave these values.

| State | E_defect − E_perfect (eV) | Far atoms' constant (V) | E_corr (eV) | E_f against the pure elements, at E_F = 0 (eV) |
|---|---|---|---|---|
| Se-on-Lu antisite at 0 | 31.234 | 0.000 | 0.000 | 8.10 |
| Se-on-Lu antisite at −1 | 31.986 | −0.040 | 0.151 | 9.80 |

At charge 0, with the atoms of charge −1, VASP ended with these iterations and levels, in eV.

```
       N       E                     dE             d eps       ncg     rms          rms(c)
...
DAV:  13    -0.150395093317E+04    0.89023E-03   -0.97867E-03  2160   0.200E-01    0.209E-01
DAV:  14    -0.150395000640E+04    0.92677E-03   -0.31570E-03  1832   0.155E-01    0.903E-02
DAV:  15    -0.150394976910E+04    0.23730E-03   -0.16203E-03  1408   0.742E-02    0.554E-02
DAV:  16    -0.150394942487E+04    0.34423E-03   -0.13466E-04   784   0.670E-02    0.284E-02
DAV:  17    -0.150394907674E+04    0.34813E-03   -0.87598E-04  1160   0.115E-01    0.291E-02
DAV:  18    -0.150394905915E+04    0.17583E-04   -0.76712E-04  1088   0.576E-02
   1 F= -.15039491E+04 E0= -.15039491E+04  d E =-.183448E-44  mag=     1.0000

  free  energy   TOTEN  =     -1503.94905915 eV
  energy  without entropy=    -1503.94905915  energy(sigma->0) =    -1503.94905915

 spin component 1
 k-point     1 :       0.1880   -0.1880    0.5000
  band No.  band energies     occupation
    313      -0.4642      1.00000
    314      -0.4456      1.00000
    315      -0.4249      1.00000
    316      -0.4002      1.00000
    317      -0.3761      1.00000
    318      -0.3177      1.00000
    319       1.7767      0.00000
    320       1.8216      0.00000
    321       1.8895      0.00000
    322       1.9264      0.00000
    323       2.0278      0.00000
    324       2.0449      0.00000
 spin component 2
 k-point     1 :       0.1880   -0.1880    0.5000
  band No.  band energies     occupation
    312      -0.4762      1.00000
    313      -0.4617      1.00000
    314      -0.4429      1.00000
    315      -0.4173      1.00000
    316      -0.3865      1.00000
    317      -0.3115      1.00000
    318       0.1796      0.00000
    319       1.7959      0.00000
    320       1.8843      0.00000
    321       1.9309      0.00000
    322       1.9781      0.00000
    323       2.0351      0.00000
```

This single point took 6 min of wall time on 16 CPU cores. Its potentials at the atoms were these, and are compared with those of the old charge's relaxed cell. Its atoms are Se 1 to 4, Br 5 to 70, Lu 71 to 72 and Ta 73 to 81.

```
       1 -64.9656       2 -64.9238       3 -65.0300       4 -64.2742       5 -69.6089
       6 -69.6610       7 -69.0562       8 -69.4985       9 -69.0667      10 -69.3321
      11 -69.6898      12 -70.1480      13 -69.5446      14 -69.0455      15 -69.0889
      16 -69.0352      17 -69.5696      18 -69.0135      19 -69.5021      20 -69.6752
      21 -69.5901      22 -69.4825      23 -69.1004      24 -69.4779      25 -69.4529
      26 -69.4803      27 -69.6070      28 -69.0149      29 -69.0113      30 -69.4999
      31 -69.0504      32 -69.2187      33 -69.5802      34 -69.6815      35 -69.5422
      36 -69.0121      37 -69.0513      38 -68.9693      39 -69.5093      40 -68.9667
      41 -69.6722      42 -69.4233      43 -69.6183      44 -69.2519      45 -69.0836
      46 -69.4987      47 -69.7280      48 -69.0577      49 -69.6231      50 -69.0003
      51 -69.0424      52 -69.4547      53 -69.0156      54 -70.5041      55 -69.7883
      56 -69.1105      57 -69.5451      58 -69.0174      59 -69.0975      60 -70.0351
      61 -69.5732      62 -68.9811      63 -69.7250      64 -69.3651      65 -69.6156
      66 -69.2573      67 -69.0578      68 -69.4953      69 -70.1608      70 -69.4420
      71 -42.4438      72 -42.3759      73 -49.5203      74 -49.5527      75 -49.5284
      76 -49.4952      77 -49.5383      78 -49.5008      79 -49.5245      80 -49.5652
      81 -49.4534
```

Here p = 0.355, and C = 0.036 V with a scatter of 0.091 V, so the correction is 0.151 − 0.2961 × (−0.645)² + 0.2961 × (0.355)² − (0.355)(0.036) − (+1)(−0.040) = +0.092 eV. Charge 0 then relaxes by (−1503.9491 + (0.092)) − (−1504.2598 + (0.000)) = 0.40 eV.

At charge −1, with the atoms of charge 0, VASP ended with these iterations and levels, in eV.

```
       N       E                     dE             d eps       ncg     rms          rms(c)
...
DAV:   3    -0.150308631119E+04   -0.36866E-01   -0.34798E-01   848   0.114E+00    0.210E+00
DAV:   4    -0.150309151723E+04   -0.52060E-02   -0.90654E-02   976   0.560E-01    0.960E-01
DAV:   5    -0.150309226782E+04   -0.75059E-03   -0.31081E-02   936   0.330E-01    0.261E-01
DAV:   6    -0.150309188934E+04    0.37849E-03   -0.70449E-03   784   0.147E-01    0.155E-01
DAV:   7    -0.150309204205E+04   -0.15272E-03   -0.20187E-03   856   0.966E-02    0.501E-02
DAV:   8    -0.150309204656E+04   -0.45014E-05   -0.25511E-04   408   0.384E-02
   1 F= -.15030920E+04 E0= -.15030920E+04  d E =-.849618E-24

  free  energy   TOTEN  =     -1503.09204656 eV
  energy  without entropy=    -1503.09204656  energy(sigma->0) =    -1503.09204656

 k-point     1 :       0.1880   -0.1880    0.5000
  band No.  band energies     occupation
    313      -0.4101      2.00000
    314      -0.3904      2.00000
    315      -0.3673      2.00000
    316      -0.3383      2.00000
    317      -0.0660      2.00000
    318       1.3928      2.00000
    319       1.8216      0.00000
    320       1.8357      0.00000
    321       1.8454      0.00000
    322       1.8578      0.00000
    323       1.9313      0.00000
    324       1.9581      0.00000
```

This single point took 3 min of wall time on 16 CPU cores. Its potentials at the atoms were these, and are compared with those of the old charge's relaxed cell. Its atoms are Se 1 to 4, Br 5 to 70, Lu 71 to 72 and Ta 73 to 81.

```
       1 -64.7693       2 -64.9017       3 -64.5103       4 -62.3201       5 -69.7175
       6 -68.8809       7 -69.2826       8 -69.7477       9 -69.3046      10 -69.2699
      11 -69.5631      12 -69.5534      13 -69.7871      14 -69.0924      15 -69.3010
      16 -68.8763      17 -69.7666      18 -69.0822      19 -69.5307      20 -69.3802
      21 -69.7520      22 -68.5543      23 -69.2111      24 -69.7367      25 -69.4955
      26 -69.5403      27 -69.6787      28 -68.9659      29 -69.2729      30 -69.7484
      31 -69.3257      32 -69.2072      33 -69.6626      34 -69.6265      35 -69.8072
      36 -69.0514      37 -69.2772      38 -68.8757      39 -69.7560      40 -69.0612
      41 -69.6402      42 -69.6019      43 -69.7524      44 -69.2925      45 -69.2523
      46 -69.7619      47 -69.6377      48 -69.0135      49 -69.7364      50 -68.7613
      51 -69.3003      52 -69.7207      53 -69.3002      54 -69.4615      55 -69.4035
      56 -68.9773      57 -69.7769      58 -68.7732      59 -69.2923      60 -69.0397
      61 -69.7673      62 -68.7680      63 -69.4101      64 -69.5127      65 -69.7402
      66 -69.2456      67 -69.2375      68 -69.7575      69 -69.1866      70 -69.5958
      71 -42.4012      72 -42.2980      73 -49.7648      74 -49.7214      75 -49.5919
      76 -49.7500      77 -49.6889      78 -49.5469      79 -49.7625      80 -49.7324
      81 -49.0531
```

Here p = 0.000, and C = −0.043 V with a scatter of 0.094 V, so the correction is 0.000 − 0.2961 × (0.000)² + 0.2961 × (−1.000)² − (−1.000)(−0.043) − (−1)(0.000) = +0.253 eV. Charge −1 then relaxes by (−1503.0920 + (0.253)) − (−1503.5082 + (0.151)) = 0.52 eV.

The level is the difference of the two formation energies, 9.80 − (8.10) = 1.71 eV above the valence band. Between the two relaxed structures the atoms move by ΔQ = √(Σ m Δr²) = 7.30 amu^½ Å, and the furthest by 0.31 Å. ΔQ counts only the supercell's atoms, so the frequency takes the relaxation energies E′ before any correction, 0.311 eV at charge 0 and 0.416 eV at −1. Taking that one coordinate as harmonic, ħω = ħ√(2E′)/ΔQ is then 7.0 and 8.1 meV. The Huang–Rhys factors, the corrected energies over those, are 57.7 and 64.2. An emission band's width is √(8 ln 2) S_g ħω_g √(coth(ħω_e/2kT)/S_e), where g is the state that it ends in and e the one that it starts from.

| The carrier comes from or goes to the | Zero-phonon line (eV) | Absorption (eV) | Emission (eV) | Width at 300 K (eV) |
|---|---|---|---|---|
| conduction band | 2.69 − 1.71 = 0.98 | 0.98 + 0.40 = 1.38 ± 0.14 | 0.98 − 0.52 = 0.46 ± 0.10 | 0.44 |
| valence band | 1.71 | 1.71 + 0.52 = 2.22 ± 0.10 | 1.71 − 0.40 = 1.30 ± 0.14 | 0.30 |

## The Lu-on-Se antisite (+1/0)

Among the native defects, the two relaxed states gave these values.

| State | E_defect − E_perfect (eV) | Far atoms' constant (V) | E_corr (eV) | E_f against the pure elements, at E_F = 0 (eV) |
|---|---|---|---|---|
| Lu-on-Se antisite at +1 | −29.875 | 0.024 | 0.167 | −7.37 |
| Lu-on-Se antisite at 0 | −29.821 | 0.000 | 0.000 | −6.68 |

At charge +1, with the atoms of charge 0, VASP ended with these iterations and levels, in eV.

```
       N       E                     dE             d eps       ncg     rms          rms(c)
...
DAV:  11    -0.156468549016E+04   -0.30625E-02   -0.11699E-02   900   0.240E-01    0.851E-01
DAV:  12    -0.156467487731E+04    0.10613E-01   -0.39355E-03   968   0.433E-01    0.258E-01
DAV:  13    -0.156468029272E+04   -0.54154E-02   -0.12103E-02   936   0.266E-01    0.692E-01
DAV:  14    -0.156467496578E+04    0.53269E-02   -0.40727E-03   840   0.265E-01    0.144E-01
DAV:  15    -0.156467719293E+04   -0.22271E-02   -0.26590E-03   696   0.111E-01    0.220E-01
DAV:  16    -0.156467723391E+04   -0.40982E-04   -0.20907E-04   408   0.313E-02
   1 F= -.15646772E+04 E0= -.15646700E+04  d E =-.144920E-01

  free  energy   TOTEN  =     -1564.67723391 eV
  energy  without entropy=    -1564.66274187  energy(sigma->0) =    -1564.66998789

 k-point     1 :       0.1880   -0.1880    0.5000
  band No.  band energies     occupation
    331      -0.5530      2.00000
    332      -0.5396      1.99998
    333      -0.5334      1.99987
    334      -0.5286      1.99952
    335      -0.5111      1.97602
    336      -0.4938      1.69881
    337      -0.4653      0.32580
    338       1.7150      0.00000
    339       1.8745      0.00000
    340       1.9540      0.00000
    341       1.9678      0.00000
    342       1.9735      0.00000
```

This single point took 6 min of wall time on 16 CPU cores. Its potentials at the atoms were these, and are compared with those of the old charge's relaxed cell. Its atoms are Se 1 to 2, Br 3 to 68, Lu 69 to 72 and Ta 73 to 81.

```
       1 -64.9379       2 -65.0075       3 -69.6451       4 -69.0009       5 -69.1153
       6 -69.5937       7 -69.1520       8 -69.3319       9 -69.6852      10 -69.6310
      11 -69.5972      12 -69.1688      13 -69.2370      14 -68.9764      15 -69.5883
      16 -69.1009      17 -69.6787      18 -69.5104      19 -69.6508      20 -69.2974
      21 -69.2877      22 -69.6354      23 -69.7124      24 -69.5175      25 -69.6532
      26 -69.3043      27 -69.1424      28 -69.6430      29 -69.1904      30 -69.2900
      31 -69.8187      32 -69.6795      33 -69.5963      34 -69.0958      35 -69.2882
      36 -68.9982      37 -69.5979      38 -69.0713      39 -69.8289      40 -69.5242
      41 -69.6682      42 -69.3761      43 -69.1442      44 -69.5990      45 -69.6959
      46 -69.5081      47 -69.6465      48 -69.1986      49 -69.1271      50 -69.5976
      51 -69.1709      52 -69.2733      53 -69.6821      54 -69.1377      55 -69.5914
      56 -69.0887      57 -69.2062      58 -69.1957      59 -69.5958      60 -69.0680
      61 -69.7613      62 -69.4828      63 -69.6882      64 -69.2947      65 -69.2068
      66 -69.5893      67 -69.1428      68 -69.5651      69 -42.5020      70 -42.4338
      71 -42.3917      72 -42.4090      73 -49.6016      74 -49.6350      75 -49.5823
      76 -49.6031      77 -49.6749      78 -49.5489      79 -49.5941      80 -49.6217
      81 -49.5527
```

Here p = 0.000, and C = 0.147 V with a scatter of 0.138 V, so the correction is 0.000 − 0.2961 × (0.000)² + 0.2961 × (1.000)² − (1.000)(0.147) − (+1)(0.000) = +0.150 eV. Charge +1 then relaxes by (−1564.6700 + (0.150)) − (−1565.3687 + (0.167)) = 0.68 eV.

At charge 0, with the atoms of charge +1, VASP ended with these iterations and levels, in eV.

```
       N       E                     dE             d eps       ncg     rms          rms(c)
...
DAV:  15    -0.156385681395E+04    0.76273E-03   -0.17514E-02  1952   0.501E-01    0.354E-01
DAV:  16    -0.156385670092E+04    0.11303E-03   -0.63138E-03  1760   0.264E-01    0.423E-01
DAV:  17    -0.156385601705E+04    0.68388E-03   -0.38131E-03  1760   0.144E-01    0.209E-01
DAV:  18    -0.156385650314E+04   -0.48609E-03   -0.38521E-03  1040   0.146E-01    0.352E-01
DAV:  19    -0.156385605819E+04    0.44494E-03   -0.15900E-03  1248   0.997E-02    0.242E-01
DAV:  20    -0.156385613508E+04   -0.76890E-04   -0.11658E-03  1032   0.602E-02
   1 F= -.15638561E+04 E0= -.15638521E+04  d E =-.802817E-02  mag=     1.0000

  free  energy   TOTEN  =     -1563.85613508 eV
  energy  without entropy=    -1563.84810691  energy(sigma->0) =    -1563.85212100

 spin component 1
 k-point     1 :       0.1880   -0.1880    0.5000
  band No.  band energies     occupation
    332      -0.5259      1.00000
    333      -0.5041      1.00000
    334      -0.4740      1.00000
    335      -0.4304      1.00000
    336      -0.1780      1.00000
    337       1.8035      0.79535
    338       1.8268      0.20465
    339       1.9215      0.00000
    340       1.9377      0.00000
    341       1.9450      0.00000
    342       1.9885      0.00000
    343       2.0328      0.00000
 spin component 2
 k-point     1 :       0.1880   -0.1880    0.5000
  band No.  band energies     occupation
    331      -0.5411      1.00000
    332      -0.5205      1.00000
    333      -0.5009      1.00000
    334      -0.4681      1.00000
    335      -0.4290      1.00000
    336      -0.1176      1.00000
    337       1.9237      0.00000
    338       1.9402      0.00000
    339       1.9474      0.00000
    340       2.0013      0.00000
    341       2.0257      0.00000
    342       2.0420      0.00000
```

This single point took 7 min of wall time on 16 CPU cores. Its potentials at the atoms were these, and are compared with those of the old charge's relaxed cell. Its atoms are Se 1 to 2, Br 3 to 68, Lu 69 to 72 and Ta 73 to 81.

```
       1 -64.7782       2 -64.5597       3 -69.4691       4 -68.9869       5 -69.1502
       6 -69.5721       7 -69.1774       8 -69.3101       9 -69.7202      10 -69.5231
      11 -69.7043      12 -69.1468      13 -69.0653      14 -68.9819      15 -69.6833
      16 -69.1870      17 -69.6675      18 -69.6716      19 -69.5394      20 -69.3683
      21 -69.0298      22 -69.6110      23 -69.5890      24 -69.6847      25 -69.4673
      26 -69.1427      27 -69.1434      28 -69.5753      29 -69.1683      30 -69.2927
      31 -69.6650      32 -69.2793      33 -69.6648      34 -69.1789      35 -69.0981
      36 -68.8265      37 -69.6677      38 -69.1848      39 -69.9416      40 -69.6734
      41 -69.5021      42 -69.3259      43 -69.0049      44 -69.6097      45 -69.3388
      46 -69.6759      47 -69.4566      48 -69.2876      49 -69.1484      50 -69.5763
      51 -69.1668      52 -69.3315      53 -69.1189      54 -69.1144      55 -69.6826
      56 -69.1698      57 -69.0383      58 -69.2449      59 -69.6554      60 -69.1784
      61 -69.6067      62 -69.6947      63 -69.5072      64 -69.3786      65 -68.9350
      66 -69.5849      67 -69.1278      68 -69.6827      69 -42.4584      70 -42.4301
      71 -42.3897      72 -42.4644      73 -49.6406      74 -49.4882      75 -49.6394
      76 -49.6421      77 -49.5667      78 -49.6599      79 -49.6392      80 -49.4945
      81 -49.6553
```

Here p = −0.355, and C = −0.056 V with a scatter of 0.160 V, so the correction is 0.167 − 0.2961 × (0.645)² + 0.2961 × (−0.355)² − (−0.355)(−0.056) − (−1)(0.024) = +0.085 eV. Charge 0 then relaxes by (−1563.8521 + (0.085)) − (−1565.3145 + (0.000)) = 1.55 eV.

The level is the difference of the two formation energies, −6.68 − (−7.37) = 0.69 eV above the valence band. A sudden run had partly filled orbitals, so its energies are doubtful, and there is no band shape. No band shape: the two structures differ by up to 1.3 Å, by a rebuilding or a change of site, so absorption and emission needn't belong to one cycle.

| The carrier comes from or goes to the | Zero-phonon line (eV) | Absorption (eV) | Emission (eV) | Width at 300 K (eV) |
|---|---|---|---|---|
| conduction band | 2.69 − 0.69 = 2.00 | 2.00 + 0.68 = 2.68 ± 0.15 | 2.00 − 1.55 = 0.45 ± 0.14 |  |
| valence band | 0.69 | 0.69 + 1.55 = 2.24 ± 0.14 | 0.69 − 0.68 = 0.01 ± 0.15 |  |

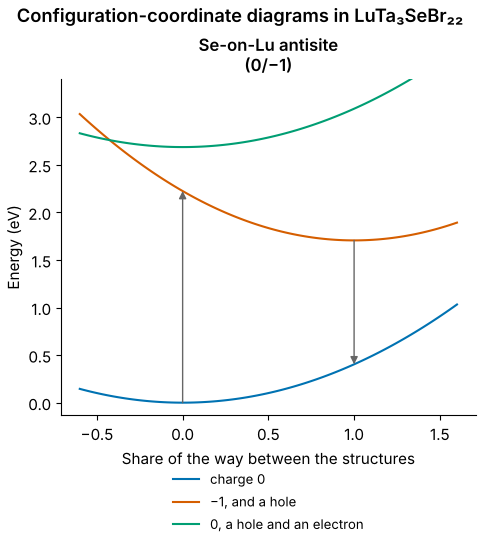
For one transition that has a band shape, each charge state's energy along the straight line between the two relaxed structures, drawn as a parabola through its two calculated points. The arrow up is absorption of an electron from the valence band into the defect, and any arrow down is emission as a hole is caught. The green curve is the blue one raised by the gap.

## Limits

Only two points fix each parabola, so a large change of structure is described roughly. No transition's strength was calculated, nor the rate at which it would pass without light, so these are where bands would lie and not how bright they would be. An absorption above the gap would be hidden by the crystal's own. The error bars leave out the cell's size and the functional. The Ta-on-Se antisite (+1/0) and Ta-on-Se antisite (0/−1) are left out, as the orbital that would be filled or emptied is centred far from the defect.
